# Isotope shifts of the vibrations: Na2Li2TiSiF12, polymorph F1

The nominal charges in Na2Li2TiSiF12 are Na +1, Li +1, Ti +4, Si +4 and F -1.

## Ordering F1-2 (P2)

It stands for 53% of the polymorph at 300 K. Its modes are its own, so what follows isn't averaged with other orderings.

The modes are from r²SCAN+rVV10, in our DFT code.

Changing an isotope changes the masses and leaves the force constants alone, so the shifts show which atoms each line belongs to. The dynamical matrix was built again from the force constants that were calculated for the vibrations at Γ, with each of the elements below in turn given another mass, and modes were paired by the overlap of their eigenvectors. A star marks a pair whose squared overlap is under 0.7, where the new mass mixes neighbouring modes and the shift means little. The masses are physical constants.

| Element | Usual mass (amu) | Substituted mass (amu) |
| --- | --- | --- |
| Li | 6.940 | 6.015 |
| Si | 28.085 | 29.974 |
| Ti | 47.867 | 49.945 |

| cm⁻¹ | Symmetry | Li's share (%), and shift with ⁶Li (cm⁻¹) | Si's share (%), and shift with ³⁰Si (cm⁻¹) | Ti's share (%), and shift with ⁵⁰Ti (cm⁻¹) |
| --- | --- | --- | --- | --- |
| 72.1 | B | 0, 0.01 | 9, -0.22 | 13, -0.20 |
| 80.4 | B | 1, 0.03 | 6, -0.15 | 9, -0.16 |
| 94.8 | B | 3, 0.20 | 4, -0.11 | 5, -0.10 |
| 103.6 | B | 1, 0.08 | 1, -0.03 | 2, -0.04 |
| 114.1 | B | 2, 0.12 | 1, -0.04 | 3, -0.06 |
| 121.7 | A | 1, 0.06 | 1, -0.03 | 1, -0.03 |
| 122.9 | B | 0, 0.01 | 0, -0.01 | 0, -0.01 |
| 136.2 | A | 0, 0.03 | 0, -0.02 | 0, -0.01 |
| 149.6 | A | 1, 0.06 | 9, -0.46 | 16, -0.52 |
| 167.9 | B | 1, 0.07 | 0, 0.00 | 2, -0.06 |
| 181.4 | A | 0, 0.02 | 2, -0.09 | 3, -0.10 |
| 193.5 | A | 3, 0.37 | 0, 0.00 | 0, 0.00 |
| 210.3 | A | 1, 0.09 | 0, -0.02 | 0, 0.00 |
| 211.7 | B | 3, 0.37 | 0, -0.04 | 2, -0.09 |
| 217.1 | B | 12, 1.54 | 0, 0.00 | 1, -0.03 |
| 230.1 | B | 3, 0.35 | 0, -0.03 | 6, -0.32 |
| 239.7 | B | 15, 2.17 | 0, -0.04 | 16, -0.83 |
| 241.5 | B | 8, 1.10 | 0, -0.01 | 7, -0.33 |
| 252.4 | A | 4, 0.62 | 0, -0.02 | 4, -0.20 |
| 268.2 | B | 2, 0.30 | 0, -0.01 | 11, -0.63 |
| 275.2 | B | 70, 16.81* | 2, -0.17 | 1, -0.04 |
| 276.7 | A | 3, 0.44 | 0, -0.01 | 0, 0.00 |
| 286.7 | A | 0, 0.03 | 0, -0.01 | 5, -0.31 |
| 287.9 | B | 8, -1.45* | 1, -0.12 | 2, -0.14 |
| 291.1 | A | 17, 2.44 | 0, -0.01 | 0, -0.01 |
| 300.3 | B | 59, 13.14 | 1, -0.07 | 4, -0.25 |
| 316.6 | A | 13, 1.62 | 0, -0.02 | 6, -0.40 |
| 317.3 | A | 64, 15.35 | 0, -0.01 | 1, -0.05 |
| 322.5 | B | 41, 9.61 | 0, -0.03 | 4, -0.26 |
| 339.0 | A | 14, 5.14 | 0, -0.05 | 3, -0.20 |
| 349.5 | B | 77, 19.86 | 1, -0.18 | 2, -0.15 |
| 386.6 | A | 39, 9.22 | 0, -0.06 | 3, -0.23 |
| 393.9 | B | 54, 16.95 | 4, -0.53 | 4, -0.33 |
| 400.3 | B | 3, 0.59 | 1, -0.07 | 0, -0.01 |
| 413.6 | A | 9, 2.83 | 1, -0.18 | 0, -0.01 |
| 422.4 | A | 7, 4.49 | 0, -0.01 | 0, 0.00 |
| 464.5 | B | 4, 1.76 | 18, -2.76 | 1, -0.06 |
| 481.0 | A | 1, 0.42 | 9, -1.49 | 2, -0.22 |
| 485.4 | B | 6, 2.50 | 3, -0.61 | 0, -0.02 |
| 486.6 | B | 3, 0.96 | 1, -0.10 | 0, -0.02 |
| 507.2 | A | 2, 0.70 | 7, -1.16 | 0, -0.05 |
| 509.1 | B | 4, 1.93 | 13, -2.16 | 1, -0.15 |
| 521.5 | A | 12, 5.63 | 0, -0.03 | 0, -0.04 |
| 571.1 | B | 6, 2.79 | 0, -0.01 | 38, -4.47 |
| 595.5 | B | 3, 1.72 | 1, -0.10 | 40, -4.99 |
| 609.2 | A | 0, 0.03 | 3, -0.70 | 25, -3.46 |
| 623.5 | A | 2, 1.20 | 2, -0.44 | 11, -1.12 |
| 662.6 | A | 1, 0.57 | 0, -0.02 | 1, -0.09 |
| 720.4 | B | 2, 1.13 | 59, -13.31 | 1, -0.09 |
| 742.1 | B | 2, 1.19 | 59, -13.70 | 0, -0.05 |
| 775.5 | A | 0, 0.21 | 55, -13.42 | 6, -0.94 |

For a small change of mass, or a mode that the element dominates, and unless the mode mixes with a near one of its own symmetry, a shift is close to ω[√(1 − s(1 − m/m′)) − 1], where m and m′ are the two masses and s is the element's share of the kinetic energy. That is exact for a diatomic molecule, and for any mode to first order in the change of mass. For the mode at 349 cm⁻¹ (B) with ⁶Li that is 349.5 × [√(1 − 0.768 × -0.1538) − 1] = 20.07 cm⁻¹, against 19.86 from the whole matrix. The shifts are harmonic, and leave out the change of volume and the disorder of a mixture of isotopes.

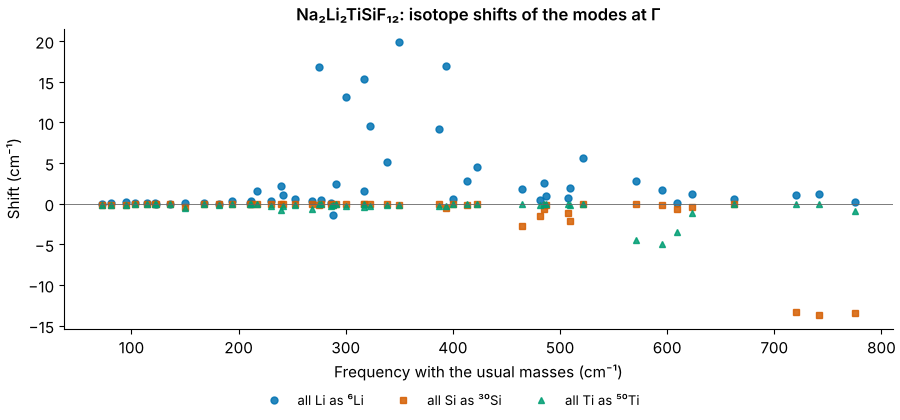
How far each real mode at Γ of ordering F1-2 (P2) moves when all atoms of one element are given another isotope's mass.
